# Thermal expansion and heat capacity: Y3Ga5B8O24, polymorph F1

The nominal charges in Y3Ga5B8O24 are Y +3, Ga +3, B +3 and O -2.

The phonons here are calculated in the learned interatomic potential that was used for the structure search.

A harmonic crystal doesn't expand. A real one does because its frequencies change with strain, so that straining it can lower the phonons' free energy at the cost of some elastic energy. Two routes are taken. The first expands to first order about the static structure, which gives every direction. The second finds the least of the free energy over several volumes, which also gives the bulk modulus against temperature, but it keeps the static shape of the cell at each volume. Neither includes the change of frequency that the phonons' own amplitudes bring.

Polymorph F1's values are those of ordering F1-1 (P-1, 40 atoms) alone. It stands for 100% of the weight at 300 K, which is its own and that of any other orderings that weren't calculated and are assigned to it. It is periodic, so disorder among the sites isn't included.

## Polymorph F1

The ordering (P-1, 40 atoms) was taken from DFT and relaxed again in the learned potential, since phonons need a structure at rest in the forces that are used. Its volume went from 9.689 to 9.620 Å³ per atom, a change of −0.7%, and the furthest that an atom moved within the cell was 0.006 Å. The conventional cell is then a = 4.684, b = 8.143 and c = 10.466 Å, with α = 74.6°, β = 89.8° and γ = 89.7°.

The force constants come from moving each of the 40 atoms of the primitive cell by ±0.02 Å along three axes, in a supercell of 3400 atoms. On a mesh of 12×6×6 wave vectors, which avoids Γ, the frequencies reach 43.53 THz and average 16.41 THz. The lowest is 0.40 THz, so none is imaginary.

The mesh's modes are spread as follows, per atom of the crystal. Each mode is divided among the elements by their shares of its kinetic energy.

| Frequency (THz) | All | B | O | Ga | Y |
| --- | --- | --- | --- | --- | --- |
| 0.00 to 1.45 | 0.0037 | 0.0003 | 0.0013 | 0.0012 | 0.0010 |
| 1.45 to 2.90 | 0.0639 | 0.0031 | 0.0160 | 0.0177 | 0.0272 |
| 2.90 to 4.35 | 0.1767 | 0.0065 | 0.0393 | 0.0524 | 0.0785 |
| 4.35 to 5.80 | 0.2032 | 0.0086 | 0.0581 | 0.0903 | 0.0462 |
| 5.80 to 7.26 | 0.2486 | 0.0130 | 0.1198 | 0.0878 | 0.0280 |
| 7.26 to 8.71 | 0.2345 | 0.0142 | 0.1518 | 0.0541 | 0.0145 |
| 8.71 to 10.16 | 0.2561 | 0.0209 | 0.1959 | 0.0308 | 0.0086 |
| 10.16 to 11.61 | 0.1816 | 0.0151 | 0.1493 | 0.0117 | 0.0054 |
| 11.61 to 13.06 | 0.2306 | 0.0264 | 0.1836 | 0.0128 | 0.0077 |
| 13.06 to 14.51 | 0.1678 | 0.0297 | 0.1237 | 0.0097 | 0.0047 |
| 14.51 to 15.96 | 0.0332 | 0.0082 | 0.0230 | 0.0007 | 0.0014 |
| 17.41 to 18.87 | 0.0360 | 0.0022 | 0.0333 | 0.0003 | 0.0001 |
| 18.87 to 20.32 | 0.2277 | 0.0151 | 0.2097 | 0.0020 | 0.0008 |
| 20.32 to 21.77 | 0.1363 | 0.0121 | 0.1227 | 0.0012 | 0.0004 |
| 21.77 to 23.22 | 0.1750 | 0.1151 | 0.0592 | 0.0005 | 0.0002 |
| 23.22 to 24.67 | 0.0250 | 0.0148 | 0.0097 | 0.0003 | 0.0001 |
| 27.57 to 29.02 | 0.1500 | 0.0009 | 0.1485 | 0.0005 | 0.0001 |
| 29.02 to 30.48 | 0.0500 | 0.0002 | 0.0496 | 0.0002 | 0.0001 |
| 36.28 to 37.73 | 0.0743 | 0.0553 | 0.0188 | 0.0001 | 0.0000 |
| 37.73 to 39.18 | 0.1683 | 0.1246 | 0.0434 | 0.0003 | 0.0001 |
| 39.18 to 40.63 | 0.0815 | 0.0596 | 0.0217 | 0.0002 | 0.0001 |
| 40.63 to 42.09 | 0.0685 | 0.0488 | 0.0195 | 0.0001 | 0.0001 |
| 42.09 to 43.54 | 0.0074 | 0.0052 | 0.0022 | 0.0000 | 0.0000 |

### Heat capacity and entropy

With x = hν/kT, a mode adds k·x²eˣ/(eˣ − 1)² to the heat capacity, k[x/(eˣ − 1) − ln(1 − e⁻ˣ)] to the entropy, and hν/2 + kT ln(1 − e⁻ˣ) to the free energy. These are averaged over the mesh, and given per atom. The mean square frequency is 396.40 THz², which corresponds to a Debye temperature of (h/k)·√(5⟨ν²⟩/3) = 1234 K.

| T (K) | Free energy (meV) | Energy (meV) | Entropy (k) | Cv (k) | Cv (J/(g K)) |
| --- | --- | --- | --- | --- | --- |
| 0 | 101.77 | 101.77 | 0.0000 | 0.0000 | 0.0000 |
| 30 | 101.76 | 101.80 | 0.0138 | 0.0476 | 0.0146 |
| 40 | 101.74 | 101.87 | 0.0351 | 0.1068 | 0.0327 |
| 50 | 101.70 | 101.99 | 0.0668 | 0.1821 | 0.0558 |
| 75 | 101.44 | 102.62 | 0.1820 | 0.4066 | 0.1245 |
| 100 | 100.89 | 103.75 | 0.3314 | 0.6420 | 0.1966 |
| 125 | 100.00 | 105.37 | 0.4986 | 0.8614 | 0.2638 |
| 150 | 98.74 | 107.44 | 0.6733 | 1.0575 | 0.3239 |
| 200 | 95.08 | 112.73 | 1.0243 | 1.3847 | 0.4241 |
| 250 | 89.93 | 119.28 | 1.3622 | 1.6437 | 0.5035 |
| 300 | 83.37 | 126.82 | 1.6810 | 1.8523 | 0.5674 |
| 350 | 75.48 | 135.18 | 1.9797 | 2.0225 | 0.6195 |
| 400 | 66.34 | 144.21 | 2.2592 | 2.1622 | 0.6623 |
| 450 | 56.03 | 153.78 | 2.5207 | 2.2776 | 0.6976 |
| 500 | 44.64 | 163.81 | 2.7658 | 2.3733 | 0.7269 |
| 600 | 18.84 | 184.93 | 3.2123 | 2.5196 | 0.7718 |
| 700 | −10.58 | 207.11 | 3.6089 | 2.6232 | 0.8035 |
| 800 | −43.24 | 230.06 | 3.9643 | 2.6981 | 0.8264 |
| 900 | −78.81 | 253.56 | 4.2855 | 2.7536 | 0.8434 |
| 1000 | −117.01 | 277.47 | 4.5778 | 2.7956 | 0.8563 |

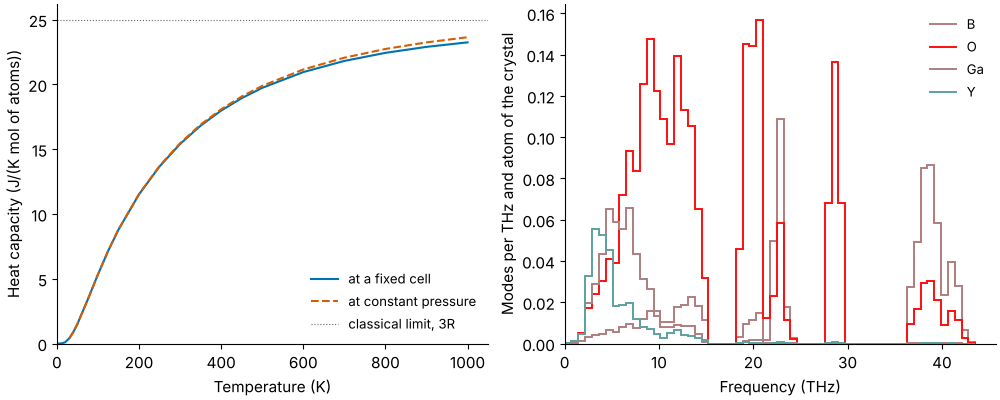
The lattice's heat capacity in F1 (left), and the density of the phonons from which it comes, divided among the elements by their shares of each mode's kinetic energy (right).

### Stiffness

The cell was strained by ±0.6% in each of the six Voigt directions, with shears as engineering strains, and its atoms were relaxed each time. x, y and z are the Cartesian axes in which the conventional cell's unit vectors are a = (1.000, 0.000, 0.000), b = (0.005, 1.000, 0.000), c = (0.003, 0.266, 0.964). Stresses are in GPa, and positive in tension.

| Strain | xx | yy | zz | yz | xz | xy | Energy (meV/atom) | Largest shift (Å) |
| --- | --- | --- | --- | --- | --- | --- | --- | --- |
| +xx | 2.242 | 0.882 | 0.684 | 0.126 | 0.135 | −0.008 | 0.406 | 0.009 |
| −xx | −2.317 | −0.913 | −0.717 | −0.140 | −0.143 | 0.006 | 0.415 | 0.009 |
| +yy | 0.884 | 2.199 | 0.705 | −0.120 | −0.158 | −0.032 | 0.403 | 0.008 |
| −yy | −0.908 | −2.282 | −0.741 | 0.137 | 0.164 | 0.025 | 0.414 | 0.008 |
| +zz | 0.686 | 0.708 | 1.420 | −0.008 | −0.008 | −0.021 | 0.261 | 0.003 |
| −zz | −0.715 | −0.738 | −1.450 | 0.007 | 0.006 | 0.018 | 0.265 | 0.003 |
| +yz | 0.129 | −0.133 | −0.012 | 0.464 | 0.005 | −0.149 | 0.088 | 0.004 |
| −yz | −0.137 | 0.123 | 0.001 | −0.464 | −0.004 | 0.147 | 0.089 | 0.004 |
| +xz | 0.133 | −0.166 | −0.013 | 0.004 | 0.465 | 0.120 | 0.089 | 0.004 |
| −xz | −0.144 | 0.156 | 0.001 | −0.004 | −0.467 | −0.122 | 0.084 | 0.004 |
| +xy | −0.017 | −0.033 | −0.024 | −0.151 | 0.123 | 0.672 | 0.126 | 0.007 |
| −xy | −0.002 | 0.023 | 0.016 | 0.146 | −0.121 | −0.670 | 0.126 | 0.007 |

Each column of the stiffness is the difference between two such stresses over 0.012. So C₁₁ = (2.242 − (−2.317))/0.012 = 380.0 GPa. Making the matrix symmetric and giving it the relaxed structure's symmetry changes no entry by more than 0.2 GPa.

| C (GPa) | xx | yy | zz | yz | xz | xy |
| --- | --- | --- | --- | --- | --- | --- |
| xx | 380.0 | 149.5 | 116.8 | 22.1 | 23.1 | −1.2 |
| yy | 149.5 | 373.4 | 120.5 | −21.3 | −26.8 | −4.7 |
| zz | 116.8 | 120.5 | 239.2 | −1.2 | −1.2 | −3.3 |
| yz | 22.1 | −21.3 | −1.2 | 77.3 | 0.7 | −24.7 |
| xz | 23.1 | −26.8 | −1.2 | 0.7 | 77.6 | 20.2 |
| xy | −1.2 | −4.7 | −3.3 | −24.7 | 20.2 | 111.9 |

Its least eigenvalue is 57.7 GPa, so it resists every strain. Its inverse is the compliance S, and one over the sum of S's upper left nine entries is the static bulk modulus under even pressure, 184.2 GPa.

### Grüneisen parameters

The force constants were calculated again in each of the twelve strained cells. A mode with eigenvector e and angular frequency ω then has γᵢ = −⟨e|∂D/∂εᵢ|e⟩/(2ω²) = −∂ln ω/∂εᵢ, where D is the dynamical matrix, and its volume parameter is the mean of γ along x, y and z. The optical modes at Γ are these. Modes within 0.005 THz share their mean. No separate long-range electric term is added to the phonons, so the splitting of longitudinal from transverse optical modes is missing at Γ and rough near it.

| Mode | THz | Mostly | γ xx | γ yy | γ zz | γ volume |
| --- | --- | --- | --- | --- | --- | --- |
| 4 | 2.29 | Y 52% | −0.31 | −6.97 | −2.66 | −3.32 |
| 5 | 3.21 | Y 71% | −1.00 | −2.11 | 1.02 | −0.70 |
| 6 | 3.58 | Y 68% | 0.17 | 0.27 | 1.12 | 0.52 |
| 7 | 3.60 | Ga 48% | 1.83 | 0.82 | 2.49 | 1.71 |
| 8 | 3.65 | Ga 51% | 0.68 | 1.45 | 2.50 | 1.55 |
| 9 | 3.78 | Y 66% | −0.02 | 0.18 | 1.16 | 0.44 |
| 10 | 3.89 | Y 43% | 0.92 | −0.70 | 1.30 | 0.50 |
| 11 | 4.12 | O 51% | 0.91 | −1.74 | 0.20 | −0.21 |
| 12 | 4.32 | Y 54% | −0.04 | 2.70 | 1.07 | 1.24 |
| 13 | 4.46 | Ga 33% | −0.30 | −0.89 | 0.87 | −0.11 |
| 14 | 4.65 | Y 40% | −0.29 | −0.22 | 0.89 | 0.12 |
| 15 | 4.98 | Y 47% | 0.47 | 2.16 | 1.47 | 1.37 |
| 16 | 5.03 | Ga 40% | 0.30 | −0.18 | 0.65 | 0.26 |
| 17 | 5.31 | Ga 42% | 0.53 | 0.60 | 1.37 | 0.84 |
| 18 | 5.42 | Ga 74% | 1.63 | 0.77 | 1.21 | 1.20 |
| 19 | 5.87 | Ga 60% | 1.18 | 1.32 | 1.40 | 1.30 |
| 20 | 5.89 | O 55% | 0.96 | 0.15 | 0.13 | 0.42 |
| 21 | 6.31 | O 55% | 0.46 | 0.44 | 0.46 | 0.45 |
| 22 | 6.42 | O 78% | 0.34 | −0.98 | 0.68 | 0.01 |
| 23 | 6.53 | Y 42% | 1.33 | 1.04 | 0.74 | 1.04 |
| 24 | 6.57 | O 54% | 1.65 | 0.97 | 1.83 | 1.48 |
| 25 | 6.70 | Ga 45% | 0.96 | 1.37 | 1.18 | 1.17 |
| 26 | 6.81 | O 46% | 0.19 | 1.65 | 1.59 | 1.14 |
| 27 | 6.89 | O 55% | 0.82 | 0.22 | 1.33 | 0.79 |
| 28 | 7.03 | Ga 48% | −0.39 | 2.10 | 1.35 | 1.02 |
| 29 | 7.15 | O 61% | −0.15 | 0.37 | 1.13 | 0.45 |
| 30 | 7.32 | O 45% | 0.58 | 0.30 | 1.42 | 0.76 |
| 31 | 7.32 | O 80% | 0.58 | 0.30 | 1.42 | 0.76 |
| 32 | 7.59 | O 45% | 0.21 | 1.39 | 1.23 | 0.95 |
| 33 | 7.66 | O 83% | 0.16 | −0.02 | 1.25 | 0.46 |
| 34 | 7.98 | O 51% | 0.59 | 0.86 | 1.00 | 0.82 |
| 35 | 8.32 | O 65% | 0.35 | 1.47 | 1.43 | 1.08 |
| 36 | 8.45 | O 75% | 0.68 | 0.37 | 0.80 | 0.62 |
| 37 | 8.59 | O 79% | 0.90 | 0.60 | 1.18 | 0.90 |
| 38 | 8.69 | Ga 41% | 0.98 | 1.57 | 1.05 | 1.20 |
| 39 | 8.72 | O 72% | 0.67 | −0.11 | 1.17 | 0.58 |
| 40 | 8.79 | O 70% | 1.51 | 0.47 | 1.50 | 1.16 |
| 41 | 8.89 | O 74% | −0.50 | 0.88 | 1.03 | 0.47 |
| 42 | 9.26 | O 78% | 0.52 | 0.78 | 0.64 | 0.65 |
| 43 | 9.26 | O 79% | 0.41 | 0.86 | 0.84 | 0.70 |
| 44 | 9.53 | O 76% | 0.24 | 0.26 | 0.73 | 0.41 |
| 45 | 9.78 | O 79% | 2.02 | 1.44 | 1.91 | 1.79 |
| 46 | 9.86 | O 86% | 0.47 | 0.49 | 1.40 | 0.79 |
| 47 | 9.93 | O 91% | 1.99 | 1.34 | 2.07 | 1.80 |
| 48 | 10.14 | O 50% | 1.58 | 1.60 | 1.54 | 1.57 |
| 49 | 10.61 | O 84% | 0.28 | 1.34 | 1.54 | 1.05 |
| 50 | 10.61 | O 80% | 0.43 | 0.47 | 1.19 | 0.70 |
| 51 | 10.81 | O 74% | 1.29 | 2.11 | 1.55 | 1.65 |
| 52 | 10.92 | O 83% | 2.54 | 1.49 | 2.20 | 2.08 |
| 53 | 10.99 | O 83% | 1.61 | 2.67 | 1.99 | 2.09 |
| 54 | 11.02 | O 81% | 1.78 | 1.93 | 1.75 | 1.82 |
| 55 | 11.14 | O 83% | 1.58 | 2.52 | 1.78 | 1.96 |
| 56 | 11.57 | O 77% | 2.36 | 2.12 | 2.01 | 2.17 |
| 57 | 11.59 | O 85% | 1.53 | 1.85 | 1.84 | 1.74 |
| 58 | 11.85 | O 88% | 1.46 | 1.47 | 1.93 | 1.62 |
| 59 | 12.01 | O 90% | 1.65 | 1.40 | 1.95 | 1.67 |
| 60 | 12.16 | O 80% | 2.18 | 1.77 | 1.68 | 1.88 |
| 61 | 12.33 | O 86% | 1.86 | 1.13 | 1.36 | 1.45 |
| 62 | 12.50 | O 68% | 2.33 | 1.92 | 1.48 | 1.91 |
| 63 | 12.57 | O 84% | 1.96 | 0.88 | 1.32 | 1.39 |
| 64 | 12.82 | O 78% | 0.81 | 2.84 | 1.42 | 1.69 |
| 65 | 13.18 | O 75% | 1.23 | 2.79 | 1.77 | 1.93 |
| 66 | 13.30 | O 75% | 2.42 | 1.47 | 1.76 | 1.89 |
| 67 | 13.49 | O 78% | 1.70 | 1.30 | 1.43 | 1.48 |
| 68 | 13.69 | O 73% | 1.78 | 1.58 | 1.41 | 1.59 |
| 69 | 13.81 | O 74% | 1.61 | 1.91 | 1.33 | 1.62 |
| 70 | 14.32 | O 67% | 1.97 | 1.41 | 1.15 | 1.51 |
| 71 | 14.99 | O 59% | 1.64 | 1.57 | 1.03 | 1.41 |
| 72 | 15.20 | O 73% | 1.63 | 1.46 | 1.13 | 1.41 |
| 73 | 18.73 | O 92% | 1.16 | 0.51 | 0.58 | 0.75 |
| 74 | 18.86 | O 93% | 1.27 | 0.45 | 0.64 | 0.79 |
| 75 | 18.99 | O 91% | 1.24 | 0.44 | 0.68 | 0.78 |
| 76 | 19.19 | O 94% | 1.08 | 0.66 | 0.66 | 0.80 |
| 77 | 19.64 | O 92% | 0.75 | 1.16 | 0.49 | 0.80 |
| 78 | 19.77 | O 91% | 0.76 | 0.85 | 0.53 | 0.72 |
| 79 | 19.81 | O 93% | 0.88 | 0.99 | 0.50 | 0.79 |
| 80 | 20.03 | O 92% | 0.93 | 0.82 | 0.53 | 0.76 |
| 81 | 20.09 | O 91% | 0.79 | 0.85 | 0.55 | 0.73 |
| 82 | 20.36 | O 92% | 0.79 | 1.10 | 0.60 | 0.83 |
| 83 | 20.36 | O 91% | 0.79 | 1.10 | 0.60 | 0.83 |
| 84 | 20.53 | O 90% | 0.79 | 1.11 | 0.68 | 0.86 |
| 85 | 20.69 | O 92% | 0.99 | 0.98 | 0.71 | 0.89 |
| 86 | 20.73 | O 90% | 1.01 | 0.92 | 0.61 | 0.85 |
| 87 | 20.79 | O 90% | 0.84 | 1.13 | 0.58 | 0.85 |
| 88 | 20.96 | O 93% | 0.80 | 1.19 | 0.69 | 0.89 |
| 89 | 22.04 | B 74% | 0.04 | 0.04 | −0.22 | −0.05 |
| 90 | 22.39 | B 67% | 0.08 | 0.11 | −0.08 | 0.04 |
| 91 | 22.49 | B 68% | 0.11 | 0.03 | −0.12 | 0.00 |
| 92 | 22.70 | B 68% | 0.12 | 0.08 | −0.13 | 0.02 |
| 93 | 22.78 | B 69% | 0.15 | 0.04 | −0.14 | 0.02 |
| 94 | 23.12 | B 57% | 0.28 | 0.27 | −0.03 | 0.17 |
| 95 | 23.77 | B 56% | 0.33 | 0.30 | 0.11 | 0.24 |
| 96 | 24.34 | B 56% | 0.36 | 0.37 | 0.11 | 0.28 |
| 97 | 28.14 | O 99% | 0.94 | 0.71 | 0.37 | 0.68 |
| 98 | 28.19 | O 99% | 0.98 | 0.69 | 0.37 | 0.68 |
| 99 | 28.58 | O 99% | 0.83 | 0.89 | 0.41 | 0.71 |
| 100 | 28.63 | O 99% | 0.83 | 0.88 | 0.42 | 0.71 |
| 101 | 28.86 | O 99% | 0.81 | 0.78 | 0.41 | 0.67 |
| 102 | 28.88 | O 99% | 0.84 | 0.75 | 0.42 | 0.67 |
| 103 | 29.16 | O 99% | 0.86 | 0.82 | 0.46 | 0.71 |
| 104 | 29.17 | O 99% | 0.86 | 0.80 | 0.46 | 0.71 |
| 105 | 36.55 | B 75% | 1.17 | 0.74 | 0.39 | 0.77 |
| 106 | 36.80 | B 74% | 1.17 | 0.75 | 0.42 | 0.78 |
| 107 | 36.94 | B 75% | 0.80 | 1.18 | 0.44 | 0.81 |
| 108 | 37.23 | B 76% | 0.82 | 1.15 | 0.48 | 0.82 |
| 109 | 37.61 | B 74% | 0.86 | 1.01 | 0.42 | 0.76 |
| 110 | 37.80 | B 75% | 1.03 | 0.89 | 0.45 | 0.79 |
| 111 | 37.98 | B 74% | 0.88 | 0.99 | 0.46 | 0.78 |
| 112 | 38.19 | B 75% | 1.01 | 0.85 | 0.48 | 0.78 |
| 113 | 38.37 | B 74% | 0.95 | 0.95 | 0.40 | 0.77 |
| 114 | 38.58 | B 74% | 0.94 | 0.90 | 0.43 | 0.76 |
| 115 | 38.75 | B 73% | 0.89 | 1.07 | 0.40 | 0.79 |
| 116 | 38.93 | B 74% | 0.95 | 0.95 | 0.45 | 0.78 |
| 117 | 39.33 | B 75% | 0.91 | 0.89 | 0.45 | 0.75 |
| 118 | 40.18 | B 72% | 0.88 | 0.96 | 0.45 | 0.77 |
| 119 | 40.99 | B 71% | 0.78 | 0.93 | 0.42 | 0.71 |
| 120 | 41.48 | B 71% | 0.84 | 0.91 | 0.43 | 0.73 |

Over the whole mesh, with the branches numbered by frequency at each wave vector:

| Branch | Range (THz) | Mean γ | Its standard deviation | Heat capacity at 300 K (k) | Mostly |
| --- | --- | --- | --- | --- | --- |
| 1 | 0.40 to 2.90 | −0.80 | 1.34 | 0.989 | Y 41% |
| 2 | 0.60 to 3.20 | −0.36 | 1.10 | 0.986 | Y 44% |
| 3 | 1.17 to 3.36 | −0.33 | 0.79 | 0.983 | Y 48% |
| 4 | 2.35 to 3.67 | −0.35 | 0.75 | 0.980 | Y 49% |
| 5 | 2.68 to 3.75 | −0.07 | 0.64 | 0.977 | Y 49% |
| 6 | 2.90 to 3.87 | 0.13 | 0.54 | 0.974 | Y 51% |
| 7 | 3.11 to 4.16 | 0.36 | 0.52 | 0.971 | Y 41% |
| 8 | 3.50 to 4.31 | 0.44 | 0.50 | 0.967 | Y 40% |
| 9 | 3.61 to 4.45 | 0.54 | 0.53 | 0.965 | Y 39% |
| 10 | 3.86 to 4.64 | 0.63 | 0.40 | 0.961 | Ga 36% |
| 11 | 4.08 to 4.81 | 0.71 | 0.36 | 0.959 | Ga 39% |
| 12 | 4.23 to 5.01 | 0.76 | 0.36 | 0.956 | Ga 42% |
| 13 | 4.40 to 5.11 | 0.69 | 0.36 | 0.953 | Ga 44% |
| 14 | 4.48 to 5.29 | 0.78 | 0.34 | 0.950 | Ga 45% |
| 15 | 4.59 to 5.42 | 0.83 | 0.35 | 0.947 | Ga 45% |
| 16 | 4.72 to 5.55 | 0.89 | 0.40 | 0.943 | Ga 50% |
| 17 | 4.94 to 5.92 | 0.92 | 0.38 | 0.939 | Ga 48% |
| 18 | 5.20 to 6.01 | 0.92 | 0.38 | 0.934 | Ga 45% |
| 19 | 5.58 to 6.22 | 0.83 | 0.28 | 0.929 | Ga 40% |
| 20 | 5.85 to 6.28 | 0.72 | 0.25 | 0.924 | O 46% |
| 21 | 6.04 to 6.50 | 0.69 | 0.25 | 0.920 | O 49% |
| 22 | 6.22 to 6.62 | 0.71 | 0.25 | 0.917 | O 51% |
| 23 | 6.41 to 6.70 | 0.67 | 0.23 | 0.914 | O 51% |
| 24 | 6.51 to 6.82 | 0.71 | 0.21 | 0.910 | O 50% |
| 25 | 6.65 to 7.15 | 0.78 | 0.20 | 0.907 | O 50% |
| 26 | 6.76 to 7.20 | 0.77 | 0.21 | 0.903 | O 51% |
| 27 | 6.86 to 7.35 | 0.84 | 0.21 | 0.900 | O 50% |
| 28 | 6.98 to 7.47 | 0.87 | 0.22 | 0.896 | O 48% |
| 29 | 7.11 to 7.59 | 0.81 | 0.19 | 0.892 | O 53% |
| 30 | 7.29 to 7.70 | 0.81 | 0.20 | 0.887 | O 54% |
| 31 | 7.37 to 7.88 | 0.77 | 0.15 | 0.883 | O 58% |
| 32 | 7.53 to 8.11 | 0.78 | 0.17 | 0.878 | O 62% |
| 33 | 7.74 to 8.35 | 0.88 | 0.21 | 0.872 | O 68% |
| 34 | 8.05 to 8.60 | 0.88 | 0.19 | 0.867 | O 70% |
| 35 | 8.15 to 8.64 | 0.88 | 0.20 | 0.862 | O 72% |
| 36 | 8.30 to 8.74 | 0.87 | 0.19 | 0.859 | O 72% |
| 37 | 8.40 to 8.85 | 0.86 | 0.19 | 0.855 | O 73% |
| 38 | 8.52 to 8.97 | 0.86 | 0.20 | 0.852 | O 76% |
| 39 | 8.62 to 9.08 | 0.87 | 0.17 | 0.848 | O 74% |
| 40 | 8.71 to 9.22 | 0.90 | 0.21 | 0.845 | O 75% |
| 41 | 8.86 to 9.30 | 0.84 | 0.22 | 0.840 | O 76% |
| 42 | 9.07 to 9.43 | 0.89 | 0.18 | 0.836 | O 74% |
| 43 | 9.16 to 9.66 | 0.91 | 0.17 | 0.832 | O 73% |
| 44 | 9.35 to 9.78 | 0.89 | 0.17 | 0.827 | O 76% |
| 45 | 9.47 to 9.87 | 0.95 | 0.16 | 0.823 | O 78% |
| 46 | 9.58 to 9.95 | 0.97 | 0.13 | 0.819 | O 78% |
| 47 | 9.85 to 10.18 | 1.25 | 0.29 | 0.811 | O 82% |
| 48 | 10.01 to 10.41 | 1.26 | 0.23 | 0.806 | O 80% |
| 49 | 10.16 to 10.57 | 1.26 | 0.20 | 0.800 | O 84% |
| 50 | 10.40 to 10.72 | 1.64 | 0.34 | 0.793 | O 83% |
| 51 | 10.58 to 10.95 | 1.86 | 0.13 | 0.786 | O 85% |
| 52 | 10.72 to 11.17 | 1.94 | 0.15 | 0.780 | O 84% |
| 53 | 11.00 to 11.55 | 1.87 | 0.11 | 0.768 | O 81% |
| 54 | 11.12 to 11.65 | 1.87 | 0.11 | 0.762 | O 80% |
| 55 | 11.28 to 11.76 | 1.83 | 0.12 | 0.757 | O 80% |
| 56 | 11.55 to 11.91 | 1.80 | 0.11 | 0.752 | O 81% |
| 57 | 11.62 to 12.00 | 1.78 | 0.11 | 0.748 | O 81% |
| 58 | 11.82 to 12.12 | 1.78 | 0.11 | 0.743 | O 80% |
| 59 | 11.91 to 12.32 | 1.78 | 0.12 | 0.738 | O 80% |
| 60 | 12.05 to 12.53 | 1.66 | 0.11 | 0.732 | O 81% |
| 61 | 12.25 to 12.76 | 1.64 | 0.10 | 0.725 | O 80% |
| 62 | 12.44 to 12.84 | 1.62 | 0.13 | 0.720 | O 80% |
| 63 | 12.57 to 13.00 | 1.65 | 0.12 | 0.713 | O 77% |
| 64 | 12.79 to 13.14 | 1.64 | 0.09 | 0.707 | O 76% |
| 65 | 12.99 to 13.35 | 1.62 | 0.10 | 0.701 | O 76% |
| 66 | 13.13 to 13.57 | 1.62 | 0.08 | 0.695 | O 77% |
| 67 | 13.22 to 13.83 | 1.59 | 0.07 | 0.690 | O 75% |
| 68 | 13.32 to 14.01 | 1.54 | 0.08 | 0.683 | O 72% |
| 69 | 13.60 to 14.34 | 1.58 | 0.08 | 0.671 | O 72% |
| 70 | 13.81 to 14.55 | 1.53 | 0.07 | 0.664 | O 71% |
| 71 | 14.22 to 15.01 | 1.46 | 0.06 | 0.646 | O 70% |
| 72 | 14.30 to 15.19 | 1.48 | 0.06 | 0.642 | O 72% |
| 73 | 18.51 to 18.82 | 0.76 | 0.03 | 0.497 | O 93% |
| 74 | 18.59 to 19.08 | 0.79 | 0.03 | 0.492 | O 92% |
| 75 | 18.80 to 19.37 | 0.76 | 0.03 | 0.485 | O 93% |
| 76 | 18.90 to 19.45 | 0.78 | 0.03 | 0.481 | O 93% |
| 77 | 19.03 to 19.69 | 0.80 | 0.04 | 0.475 | O 93% |
| 78 | 19.15 to 19.77 | 0.79 | 0.04 | 0.470 | O 93% |
| 79 | 19.24 to 19.86 | 0.81 | 0.04 | 0.466 | O 93% |
| 80 | 19.38 to 20.07 | 0.84 | 0.04 | 0.461 | O 93% |
| 81 | 19.78 to 20.22 | 0.81 | 0.03 | 0.454 | O 91% |
| 82 | 19.94 to 20.36 | 0.83 | 0.02 | 0.449 | O 91% |
| 83 | 20.11 to 20.44 | 0.87 | 0.03 | 0.444 | O 91% |
| 84 | 20.26 to 20.58 | 0.88 | 0.03 | 0.438 | O 91% |
| 85 | 20.39 to 20.70 | 0.87 | 0.03 | 0.435 | O 90% |
| 86 | 20.52 to 20.79 | 0.87 | 0.03 | 0.432 | O 90% |
| 87 | 20.66 to 20.97 | 0.90 | 0.03 | 0.428 | O 90% |
| 88 | 20.78 to 21.37 | 0.84 | 0.03 | 0.420 | O 88% |
| 89 | 22.10 to 22.43 | 0.01 | 0.02 | 0.380 | B 69% |
| 90 | 22.31 to 22.70 | 0.03 | 0.02 | 0.376 | B 67% |
| 91 | 22.44 to 22.80 | 0.04 | 0.02 | 0.372 | B 67% |
| 92 | 22.50 to 22.97 | 0.05 | 0.03 | 0.368 | B 66% |
| 93 | 22.67 to 23.25 | 0.09 | 0.05 | 0.364 | B 64% |
| 94 | 22.71 to 23.56 | 0.13 | 0.06 | 0.361 | B 61% |
| 95 | 22.75 to 24.41 | 0.13 | 0.07 | 0.356 | B 63% |
| 96 | 22.84 to 24.57 | 0.15 | 0.08 | 0.349 | B 62% |
| 97 | 28.12 to 28.25 | 0.68 | 0.00 | 0.229 | O 99% |
| 98 | 28.17 to 28.30 | 0.68 | 0.00 | 0.228 | O 99% |
| 99 | 28.55 to 28.60 | 0.71 | 0.00 | 0.221 | O 99% |
| 100 | 28.59 to 28.66 | 0.71 | 0.00 | 0.220 | O 99% |
| 101 | 28.78 to 28.87 | 0.66 | 0.00 | 0.216 | O 99% |
| 102 | 28.80 to 28.89 | 0.67 | 0.00 | 0.215 | O 99% |
| 103 | 29.13 to 29.17 | 0.71 | 0.00 | 0.209 | O 99% |
| 104 | 29.14 to 29.19 | 0.71 | 0.00 | 0.209 | O 99% |
| 105 | 36.51 to 37.31 | 0.78 | 0.02 | 0.096 | B 74% |
| 106 | 36.84 to 37.49 | 0.78 | 0.02 | 0.093 | B 75% |
| 107 | 37.11 to 37.92 | 0.76 | 0.03 | 0.089 | B 74% |
| 108 | 37.24 to 38.17 | 0.77 | 0.02 | 0.086 | B 74% |
| 109 | 37.71 to 38.44 | 0.77 | 0.02 | 0.084 | B 74% |
| 110 | 38.00 to 38.66 | 0.76 | 0.03 | 0.082 | B 74% |
| 111 | 38.07 to 39.00 | 0.78 | 0.01 | 0.080 | B 74% |
| 112 | 38.20 to 39.16 | 0.77 | 0.01 | 0.078 | B 74% |
| 113 | 38.43 to 39.42 | 0.77 | 0.02 | 0.077 | B 74% |
| 114 | 38.56 to 39.66 | 0.76 | 0.02 | 0.075 | B 74% |
| 115 | 38.77 to 39.97 | 0.75 | 0.03 | 0.073 | B 73% |
| 116 | 38.95 to 40.32 | 0.75 | 0.02 | 0.071 | B 73% |
| 117 | 39.30 to 41.00 | 0.73 | 0.02 | 0.067 | B 72% |
| 118 | 39.68 to 41.39 | 0.73 | 0.02 | 0.063 | B 72% |
| 119 | 40.70 to 41.78 | 0.72 | 0.02 | 0.059 | B 71% |
| 120 | 41.39 to 43.53 | 0.72 | 0.01 | 0.055 | B 71% |

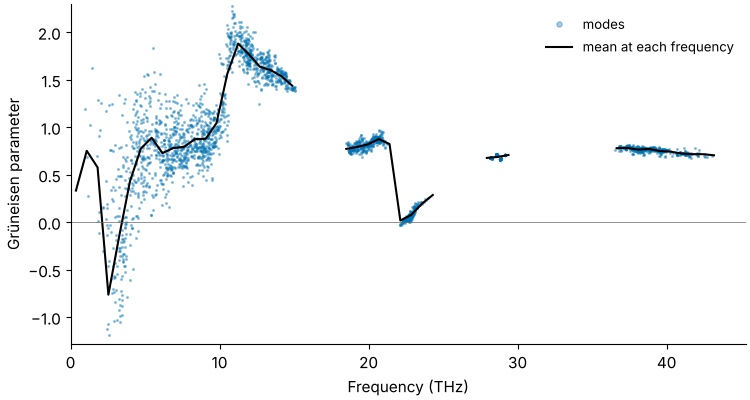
The volume Grüneisen parameters of 2,500 modes of F1 picked at random from the mesh, of which 18 lie outside the plot. A positive one softens as the crystal swells. Modes with a negative one hold 5.8% of the heat capacity at 300 K.

### Expansion to first order

Warming at a fixed cell builds up a thermal pressure, positive in compression, whose slope with temperature is Σ c·γᵢ/V over the modes, where c is a mode's heat capacity. Letting the cell yield turns that into α = S·Σ c·γ/V. At 300 K, Cv = 1.8523 k per atom and V = 9.620 Å³ per atom, so Cv/V = 2.6584 MPa/K.

| Direction | γ, weighted by heat capacity | Thermal pressure's slope (MPa/K) | α (10⁻⁶/K) |
| --- | --- | --- | --- |
| xx | 0.809 | 2.151 | 1.71 |
| yy | 0.845 | 2.245 | 2.46 |
| zz | 1.023 | 2.719 | 9.32 |
| yz | 0.027 | 0.072 | 1.64 |
| xz | 0.008 | 0.020 | 0.41 |
| xy | 0.023 | 0.060 | 1.22 |

The first three add up to a volume coefficient of 13.5×10⁻⁶/K, and the shears are engineering strains. The tensor's principal values are 1.4, 2.7, 9.4×10⁻⁶/K. Zero-point motion alone swells the static cell by 0.73% in volume. The heat capacity at constant pressure adds T·V·α·C·α, which is 0.0073 k per atom at 300 K.

| T (K) | γ = αBV/Cv | α along a (10⁻⁶/K) | along b | along c | α volume | Volume over the static one (%) | Cp (J/(K mol of atoms)) |
| --- | --- | --- | --- | --- | --- | --- | --- |
| 30 | 0.144 | −0.13 | −0.03 | 0.31 | 0.05 | 0.727 | 0.396 |
| 40 | 0.268 | −0.23 | −0.04 | 0.66 | 0.22 | 0.727 | 0.888 |
| 50 | 0.387 | −0.30 | −0.03 | 1.09 | 0.55 | 0.727 | 1.514 |
| 75 | 0.602 | −0.35 | 0.10 | 2.40 | 1.91 | 0.730 | 3.381 |
| 100 | 0.739 | −0.22 | 0.35 | 3.78 | 3.70 | 0.737 | 5.340 |
| 125 | 0.826 | 0.01 | 0.66 | 5.03 | 5.54 | 0.749 | 7.167 |
| 150 | 0.879 | 0.29 | 0.97 | 6.09 | 7.24 | 0.765 | 8.802 |
| 200 | 0.927 | 0.83 | 1.56 | 7.63 | 9.99 | 0.808 | 11.536 |
| 250 | 0.937 | 1.31 | 2.06 | 8.61 | 12.00 | 0.864 | 13.707 |
| 300 | 0.935 | 1.71 | 2.46 | 9.26 | 13.49 | 0.928 | 15.462 |
| 350 | 0.929 | 2.05 | 2.80 | 9.70 | 14.63 | 0.998 | 16.898 |
| 400 | 0.921 | 2.34 | 3.08 | 10.01 | 15.52 | 1.073 | 18.083 |
| 450 | 0.914 | 2.58 | 3.32 | 10.24 | 16.23 | 1.153 | 19.066 |
| 500 | 0.909 | 2.78 | 3.52 | 10.41 | 16.80 | 1.235 | 19.885 |
| 600 | 0.899 | 3.09 | 3.82 | 10.64 | 17.65 | 1.408 | 21.150 |
| 700 | 0.893 | 3.31 | 4.04 | 10.79 | 18.24 | 1.588 | 22.060 |
| 800 | 0.888 | 3.47 | 4.20 | 10.89 | 18.66 | 1.772 | 22.732 |
| 900 | 0.884 | 3.59 | 4.32 | 10.96 | 18.97 | 1.961 | 23.242 |
| 1000 | 0.882 | 3.69 | 4.41 | 11.01 | 19.20 | 2.151 | 23.638 |

Under 30 K the mesh is too coarse for the few modes that count.

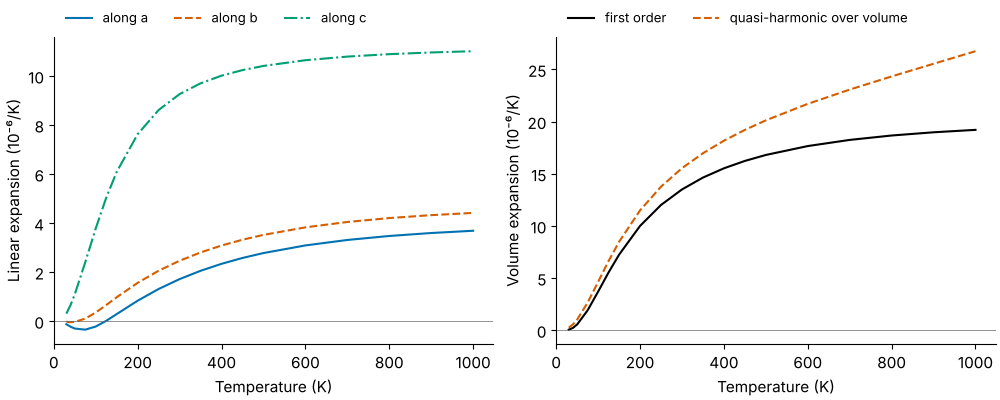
The coefficients of thermal expansion of F1, along the conventional cell's axes to first order (left) and of its volume (right). The quasi-harmonic curve ends where its least free energy leaves the volumes in the fit, or at 1,000 K.

### The quasi-harmonic approximation over volume

At each of these volumes the cell's shape and the atoms were relaxed in the static potential, and the phonons were calculated again. Energies are in meV per atom, the static one being measured from the static minimum.

| Change (%) | Volume (Å³/atom) | Static energy | Static pressure (GPa) | Lowest mode (THz) | Mean (THz) | Phonons' free energy at 0 K | 300 K | 600 K | 900 K | In the fit |
| --- | --- | --- | --- | --- | --- | --- | --- | --- | --- | --- |
| −3.5 | 9.284 | 7.21 | 7.082 | 0.42 | 16.872 | 104.67 | 86.93 | 24.13 | −71.49 | yes |
| −2.0 | 9.428 | 2.29 | 3.886 | 0.39 | 16.669 | 103.41 | 85.41 | 21.90 | −74.57 | yes |
| −1.0 | 9.524 | 0.56 | 1.891 | 0.41 | 16.536 | 102.58 | 84.39 | 20.38 | −76.66 | yes |
| 0.0 | 9.620 | 0.00 | 0.000 | 0.40 | 16.406 | 101.77 | 83.37 | 18.84 | −78.81 | yes |
| 1.0 | 9.717 | 0.54 | −1.795 | 0.39 | 16.278 | 100.98 | 82.35 | 17.29 | −80.97 | yes |
| 2.0 | 9.813 | 2.14 | −3.495 | 0.40 | 16.150 | 100.18 | 81.30 | 15.66 | −83.25 | yes |
| 3.5 | 9.957 | 6.37 | −5.878 | 0.38 | 15.962 | 99.02 | 79.70 | 13.16 | −86.77 | yes |
| 5.0 | 10.101 | 12.66 | −8.061 | 0.36 | 15.777 | 97.87 | 78.05 | 10.51 | −90.53 | yes |
| 7.0 | 10.294 | 23.93 | −10.621 | 0.29 | 15.539 | 96.40 | 75.72 | 6.64 | −96.07 | yes |
| 9.5 | 10.534 | 41.58 | −12.615 | 0.08 | 15.334 | 95.13 | 73.53 | 2.94 | −101.40 | no |

Modes that are imaginary or under 0.1 THz are left out of the sums, and take their entropy with them. So the fit uses the longest run of volumes round the static one in which a real lowest mode keeps a third of its frequency, the share that is left out changes by under 0.05%, the cell relaxed, and the results lie on smooth curves.

The static energy is fitted by a third-order Birch–Murnaghan curve, which gives the calculated pressures within 0.07 GPa, and the phonons' free energy by a parabola, which misses it at 300 K by at most 0.035 meV per atom. Their sum F is least at the equilibrium volume. There B = V·∂²F/∂V², α = (∂s/∂V)/B with s the entropy, and Cp = Cv + T·V·B·α².

| T (K) | Volume (Å³/atom) | B (GPa) | α volume (10⁻⁶/K) | The same to first order | Cp (J/(K mol of atoms)) |
| --- | --- | --- | --- | --- | --- |
| 0 | 9.6907 | 179.9 | 0.0 | 0.0 | 0.000 |
| 50 | 9.6909 | 179.7 | 1.0 | 0.5 | 1.527 |
| 75 | 9.6914 | 179.4 | 2.6 | 1.9 | 3.420 |
| 100 | 9.6922 | 178.9 | 4.6 | 3.7 | 5.400 |
| 125 | 9.6934 | 178.4 | 6.6 | 5.5 | 7.242 |
| 150 | 9.6955 | 177.7 | 8.5 | 7.2 | 8.885 |
| 200 | 9.7003 | 176.3 | 11.5 | 10.0 | 11.624 |
| 250 | 9.7063 | 174.8 | 13.8 | 12.0 | 13.797 |
| 300 | 9.7137 | 173.3 | 15.5 | 13.5 | 15.554 |
| 350 | 9.7215 | 171.7 | 17.0 | 14.6 | 16.995 |
| 400 | 9.7301 | 170.0 | 18.2 | 15.5 | 18.186 |
| 450 | 9.7392 | 168.3 | 19.2 | 16.2 | 19.176 |
| 500 | 9.7488 | 166.6 | 20.1 | 16.8 | 20.003 |
| 600 | 9.7692 | 163.2 | 21.7 | 17.7 | 21.289 |
| 700 | 9.7909 | 159.7 | 23.1 | 18.2 | 22.225 |
| 800 | 9.8142 | 156.1 | 24.3 | 18.7 | 22.930 |
| 900 | 9.8387 | 152.4 | 25.5 | 19.0 | 23.481 |
| 1000 | 9.8644 | 148.7 | 26.7 | 19.2 | 23.928 |

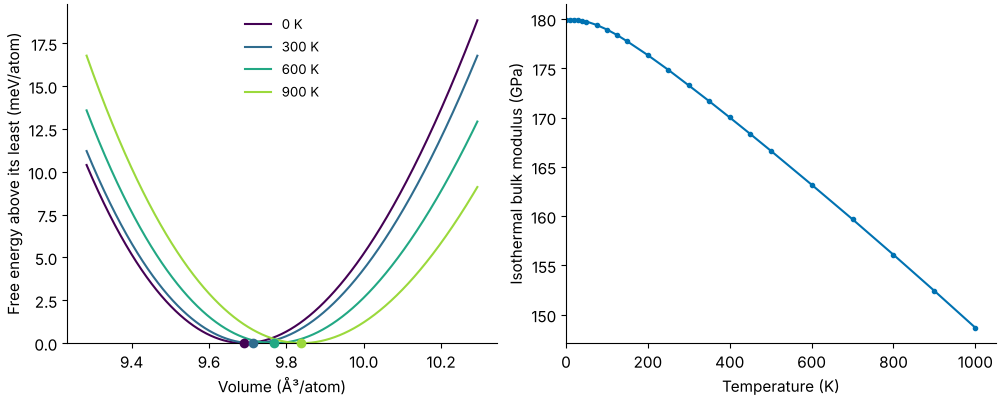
The fitted quasi-harmonic free energy of F1 against volume, each curve measured from its own lowest value, with a dot on each minimum that lies inside the range (left). The bulk modulus is the curvature at the minimum (right).

### Error bars

The first-order calculation was repeated with a supercell of 1800 atoms, a mesh of 8×6×4 and strains of ±1.0%. Its lowest mode is 0.61 THz. At 300 K the two runs give the following.

| Run | α along a (10⁻⁶/K) | along b | along c | α volume | γ = αBV/Cv | Static B (GPa) | Cp (J/(K mol of atoms)) | Entropy (J/(K mol of atoms)) |
| --- | --- | --- | --- | --- | --- | --- | --- | --- |
| Main | 1.71 | 2.46 | 9.26 | 13.49 | 0.94 | 184.22 | 15.46 | 13.98 |
| Repeated | 1.91 | 2.37 | 9.03 | 13.44 | 0.93 | 184.23 | 15.46 | 13.98 |

The fit over volume was repeated without an outer volume.

| Fit | B (GPa) | α volume (10⁻⁶/K) |
| --- | --- | --- |
| All volumes | 173.25 | 15.53 |
| Without the smallest | 173.13 | 15.27 |
| Without the largest | 174.40 | 15.26 |

The potential was tested against r²SCAN+rVV10 in a cell of 40 atoms of F1, at rest and with every atom moved at random by about 0.06 Å along each axis, one way and then the opposite way. The part of the forces that changes sign is harmonic, and the part that keeps its sign is anharmonic.

| Part | DFT's rms force (eV/Å) | The potential's over DFT's, by least squares | Rms miss |
| --- | --- | --- | --- |
| Harmonic | 2.0052 | 1.04 | 4% |
| Anharmonic | 0.8399 | 1.04 | 4% |

Scaling each set of constants to match DFT gives a further row. The expansion goes as the cubic constants over the square of the harmonic ones, γ as their plain ratio, B as the harmonic ones, and the entropy as −1.5R times their logarithm.

| Value | Source | Arithmetic | Change |
| --- | --- | --- | --- |
| Volume expansion, first order (10⁻⁶/K) | supercell, mesh and strain | 13.44 − 13.49 | −0.05 |
| Volume expansion, first order (10⁻⁶/K) | the two theories | 15.53 − 13.49 | 2.04 |
| Volume expansion, first order (10⁻⁶/K) | the potential against DFT | 13.49 × (1.04²/1.04 − 1) | 0.54 |
| Volume expansion, quasi-harmonic over volume (10⁻⁶/K) | the two theories | 13.49 − 15.53 | −2.04 |
| Volume expansion, quasi-harmonic over volume (10⁻⁶/K) | the fit's range | 15.26 − 15.53 | −0.27 |
| Volume expansion, quasi-harmonic over volume (10⁻⁶/K) | the potential against DFT | 15.53 × (1.04²/1.04 − 1) | 0.62 |
| Grüneisen parameter, αBV/Cv | supercell, mesh and strain | 0.93 − 0.94 | −0.01 |
| Grüneisen parameter, αBV/Cv | the two theories | 2.04 × 0.0693, which is BV/Cv in 10⁶ K | 0.14 |
| Grüneisen parameter, αBV/Cv | the potential against DFT | 0.94 × (1.04/1.04 − 1) | 0.00 |
| Cp (J/(K mol of atoms)) | supercell, mesh and strain | 15.46 − 15.46 | 0.00 |
| Cp (J/(K mol of atoms)) | the expansion's bar | 2 × 2.11/13.49 × 0.06, which is Cp − Cv | 0.02 |
| Vibrational entropy (J/(K mol of atoms)) | supercell, mesh and strain | 13.98 − 13.98 | 0.00 |
| Vibrational entropy (J/(K mol of atoms)) | the potential against DFT | 1.5R × ln 1.04 | 0.49 |
| Static bulk modulus (GPa) | supercell, mesh and strain | 184.23 − 184.22 | 0.01 |
| Static bulk modulus (GPa) | the potential against DFT | 184.22 × (1/1.04 − 1) | −7.09 |
| Bulk modulus, quasi-harmonic over volume (GPa) | the fit's range | 174.40 − 173.25 | 1.15 |
| Bulk modulus, quasi-harmonic over volume (GPa) | the potential against DFT | 173.25 × (1/1.04 − 1) | −6.66 |

A value's bar is the root of the sum of the squares of its changes, and at least one in the last place that is printed.

## The polymorph's values

| At 300 K | Value | Error bar | The bar covers |
| --- | --- | --- | --- |
| Volume expansion, first order (10⁻⁶/K) | 13.5 | ±2.1 | supercell, mesh and strain; the two theories; the potential against DFT |
| Volume expansion, quasi-harmonic over volume (10⁻⁶/K) | 15.5 | ±2.1 | the two theories; the fit's range; the potential against DFT |
| Grüneisen parameter, αBV/Cv | 0.94 | ±0.14 | supercell, mesh and strain; the two theories; the potential against DFT |
| Cp (J/(K mol of atoms)) | 15.46 | ±0.02 | supercell, mesh and strain; the expansion's bar |
| Vibrational entropy (J/(K mol of atoms)) | 13.98 | ±0.49 | supercell, mesh and strain; the potential against DFT |
| Static bulk modulus (GPa) | 184.2 | ±7.1 | supercell, mesh and strain; the potential against DFT |
| Bulk modulus, quasi-harmonic over volume (GPa) | 173.3 | ±6.8 | the fit's range; the potential against DFT |
| Cp (J/(g K)) | 0.570 | ±0.001 | supercell, mesh and strain; the expansion's bar |
| Debye temperature of the hot limit, from the mean square frequency (K) | 1234 | not calculated | nothing |

The linear expansion of F1 at 300 K, to first order and in 10⁻⁶/K, is:

| Run | Along a | Along b | Along c | Least principal value | Middle | Greatest |
| --- | --- | --- | --- | --- | --- | --- |
| Main | 1.7 | 2.5 | 9.3 | 1.4 | 2.7 | 9.4 |
| Repeated with other settings | 1.9 | 2.4 | 9.0 | 1.6 | 2.6 | 9.2 |

No bar covers anharmonicity beyond the quasi-harmonic level or the functional's error. The test against DFT enters only as overall ratios of the forces in a fixed cell, and strains nothing, so the potential's error can be far over these bars, most of all in the bulk modulus. No separate long-range electric term is added to the phonons, so the splitting of longitudinal from transverse optical modes is missing at Γ and rough near it. Values above room temperature assume that the phase survives.
